# Inelastic neutron scattering: Mn5Co3F26, polymorph F2

The nominal charges in Mn5Co3F26 are Mn +4, Co +2 and F -1.

The phonons here are calculated in the learned interatomic potential that was used for the structure search.

A neutron that creates a phonon loses that phonon's energy, so the scattering at each momentum transfer Q maps the spectrum. For one mode of angular frequency ω and eigenvector e, the strength is |Σ b·exp(−Q·U·Q/2)·(Q·e)/√m|²·(n + 1)·ħ/(2ω). Σ runs over the primitive cell's N atoms, b is the natural element's coherent scattering length in pymatgen's table, U the atom's mean square displacement, m its mass and n the mode's occupation. The dynamical matrix is taken at Q with the atoms' positions in its phases, so e already holds the phase factor through which the atoms interfere. S(Q, E) is the sum of the strengths in an energy bin, averaged over the directions of Q, and divided by N and by the bin's width. Modes under 0.1 THz are left out.

Polymorph F2's values are those of ordering F2-14 (P1, 34 atoms) alone. It stands for 100% of the weight at 300 K, which is its own and that of any other orderings that weren't calculated and are assigned to it. It is periodic, so disorder among the sites isn't included.

## Polymorph F2

The phonons are the learned potential's, from a supercell of 2992 atoms. In each of 40 shells of Q, 0.25 1/Å thick, 100 vectors were drawn at random. The table gives S(Q, E) in thousandths of fm² per meV and atom, averaged over ranges of Q in 1/Å. Empty rows are skipped. Below the optical modes the scattering comes from few of the vectors, and is the least sure. Warming fills the low modes, but its thermal factor also weakens every one-phonon line, so the warm spectrum can lie under the cold one at high energies.

| Energy (meV) | 20 K, Q 0 to 2 | 20 K, Q 2 to 4 | 20 K, Q 4 to 6 | 20 K, Q 6 to 8 | 20 K, Q 8 to 10 | 300 K, Q 2 to 10 |
| --- | --- | --- | --- | --- | --- | --- |
| 0.0 to 2.5 | 0.1 | 7.2 | 11.9 | 30.5 | 31.8 | 128.5 |
| 2.5 to 5.1 | 0.2 | 9.3 | 21.0 | 40.1 | 64.9 | 137.1 |
| 5.1 to 7.6 | 0.4 | 11.1 | 27.1 | 56.8 | 79.3 | 121.7 |
| 7.6 to 10.1 | 0.7 | 25.1 | 56.7 | 95.4 | 134.9 | 162.3 |
| 10.1 to 12.6 | 1.0 | 35.4 | 78.7 | 135.1 | 195.6 | 189.7 |
| 12.6 to 15.2 | 1.3 | 38.2 | 86.3 | 152.9 | 200.0 | 174.4 |
| 15.2 to 17.7 | 1.7 | 39.8 | 94.5 | 161.4 | 231.3 | 170.1 |
| 17.7 to 20.2 | 1.6 | 26.2 | 65.5 | 101.2 | 147.7 | 98.3 |
| 20.2 to 22.7 | 1.9 | 22.0 | 53.0 | 83.0 | 125.8 | 73.9 |
| 22.7 to 25.3 | 1.7 | 16.7 | 41.6 | 72.9 | 103.6 | 58.7 |
| 25.3 to 27.8 | 1.5 | 14.2 | 37.3 | 67.8 | 95.4 | 50.4 |
| 27.8 to 30.3 | 2.1 | 18.5 | 48.9 | 82.4 | 123.9 | 61.5 |
| 30.3 to 32.8 | 2.4 | 14.1 | 36.5 | 63.2 | 92.9 | 45.1 |
| 32.8 to 35.4 | 2.4 | 11.3 | 31.6 | 56.1 | 80.4 | 37.3 |
| 35.4 to 37.9 | 3.8 | 14.2 | 37.6 | 72.0 | 99.9 | 45.1 |
| 37.9 to 40.4 | 2.4 | 10.1 | 26.3 | 46.0 | 69.8 | 30.0 |
| 40.4 to 42.9 | 3.2 | 11.7 | 29.4 | 58.2 | 80.7 | 35.3 |
| 42.9 to 45.5 | 1.7 | 5.8 | 16.6 | 31.4 | 48.6 | 19.9 |
| 45.5 to 48.0 | 2.1 | 7.4 | 19.4 | 33.9 | 54.8 | 22.4 |
| 48.0 to 50.5 | 1.7 | 5.6 | 15.2 | 25.7 | 42.1 | 16.9 |
| 50.5 to 53.1 | 0.3 | 0.9 | 2.4 | 4.8 | 7.5 | 2.8 |
| 55.6 to 58.1 | 0.0 | 0.0 | 0.2 | 0.2 | 0.5 | 0.2 |
| 58.1 to 60.6 | 0.0 | 0.3 | 0.9 | 1.5 | 2.1 | 0.9 |
| 60.6 to 63.2 | 0.1 | 2.7 | 6.6 | 11.5 | 16.1 | 6.9 |
| 63.2 to 65.7 | 0.3 | 5.3 | 14.7 | 26.9 | 36.9 | 15.7 |
| 65.7 to 68.2 | 0.3 | 4.2 | 10.4 | 18.8 | 27.0 | 11.3 |
| 68.2 to 70.7 | 0.4 | 3.7 | 8.9 | 14.5 | 22.6 | 9.2 |
| 70.7 to 73.3 | 0.4 | 3.3 | 8.2 | 14.8 | 21.9 | 8.8 |
| 73.3 to 75.8 | 0.8 | 3.1 | 8.5 | 17.0 | 24.6 | 9.7 |
| 75.8 to 78.3 | 1.3 | 4.3 | 12.3 | 23.8 | 33.6 | 13.4 |
| 78.3 to 80.8 | 0.5 | 2.4 | 6.2 | 10.6 | 16.1 | 6.4 |
| 80.8 to 83.4 | 0.2 | 1.2 | 3.5 | 6.0 | 7.8 | 3.4 |
| 83.4 to 85.9 | 0.0 | 0.1 | 0.4 | 0.9 | 1.0 | 0.5 |
| 91.0 to 93.5 | 0.4 | 2.9 | 7.5 | 13.5 | 20.5 | 6.9 |
| 93.5 to 96.0 | 0.1 | 0.7 | 1.8 | 3.5 | 4.9 | 1.7 |
| 96.0 to 98.5 | 0.0 | 0.2 | 0.6 | 1.0 | 1.6 | 0.5 |

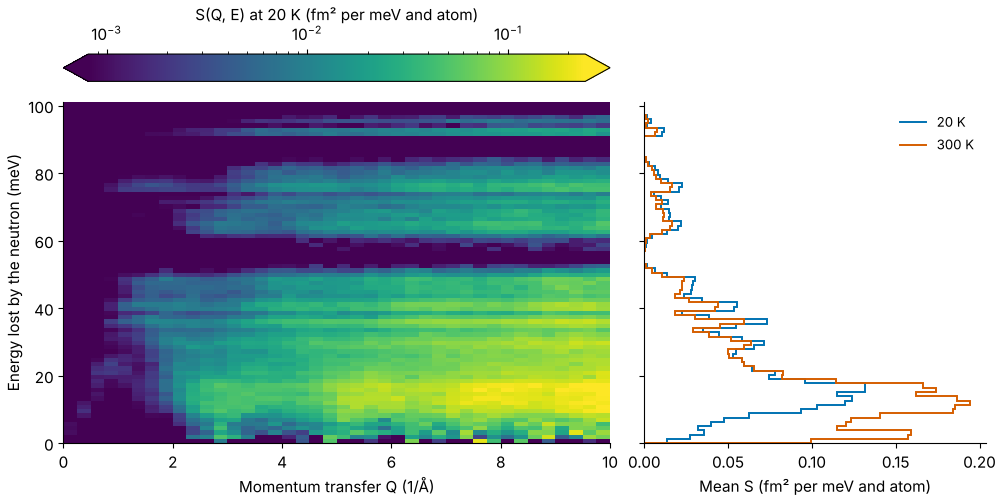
The coherent one-phonon scattering by a powder of F2 at 20 K (left, on a logarithmic scale), and its mean over Q from 2 to 10 1/Å at two temperatures (right). The speckle comes from sampling 100 vectors in each shell of Q.

These are the peaks of the mean spectrum at 20 K. A peak is a bin, 1.26 meV wide, that stands over three combined standard errors above the dip between it and any higher one. The search starts after the first bin that lies wholly above 0.1 THz, and at most the ten highest are listed.

| Energy (meV) | THz | S (fm² per meV and atom) | Standard error of S over ten batches of directions |
| --- | --- | --- | --- |
| 13.3 | 3.21 | 0.1236 | ±0.0016 |
| 15.8 | 3.82 | 0.1319 | ±0.0020 |
| 29.7 | 7.18 | 0.0717 | ±0.0015 |
| 36.0 | 8.71 | 0.0732 | ±0.0013 |
| 41.1 | 9.93 | 0.0555 | ±0.0007 |
| 48.6 | 11.76 | 0.0305 | ±0.0004 |
| 65.1 | 15.73 | 0.0216 | ±0.0005 |
| 71.4 | 17.26 | 0.0142 | ±0.0002 |
| 76.4 | 18.48 | 0.0228 | ±0.0005 |
| 92.8 | 22.45 | 0.0118 | ±0.0002 |

## Limits

As a test, six supercells were drawn from the harmonic phonons' own distribution of displacements, with zero-point motion. This is the rms force that the harmonic constants miss in them, as a share of the whole, at the first of 100, 300 and 600 K where it passes 40%. The test's supercell is smaller than the phonons', and has harmonic constants of its own. A large share need not shift an element's mean frequency much.

| T (K) | All atoms of F2 | F | Mn | Co |
| --- | --- | --- | --- | --- |
| 600 | 34% | 35% | 30% | 45% |

The bars cover the sampling alone. Incoherent scattering, absorption, scattering by several phonons and the modes' widths are left out, as is which Q and E an instrument can reach. For Co in F2 45% of the rms force isn't harmonic at 600 K, so that element's motion is rough from there. No separate long-range electric term is added to the phonons, so the splitting of longitudinal from transverse optical modes is missing at Γ and rough near it. The potential has no spins, and magnetic scattering is left out.
